# Growing a film: the amorphous limit and substrates: Mg3TeI10, polymorph S1

The nominal charges in Mg3TeI10 are Mg +2, Te +4 and I -1.

Five copies of S1, of 112 atoms each, were melted in the learned potential at 1600 K, which is superheated and no melting point, and held there for 8 ps. Each liquid was relaxed as it stood, and also cooled from 1200 to 320 K at 27.5 K/ps and then relaxed.

To melt it, the crystal was expanded and heated in steps. The slowest element's mean square displacement in each step, as the median of the five, and then in each held liquid over its second half:
```
1200 K  1.79 Å²
1600 K  4.77 Å²
in the liquids: 10.2 11.7 8.9 8.4 12.1 Å²
```

Energies in meV/atom at 0 K. Strongest Bragg peak (S1 has 1.00; above 0.5 not counted as a glass). Share of the nominal anions bonded to another one.
```
melt  quench   E - E(S1)  V/V(S1)  Bragg peak  paired anions
   1  at once     +135.2     1.17        0.11           0.28
   2  at once     +146.1     1.18        0.14           0.38
   3  at once     +121.4     1.18        0.15           0.30
   4  at once     +134.4     1.19        0.12           0.31
   5  at once     +136.4     1.17        0.14           0.40
   1  cooled      +125.6     1.24        0.12           0.26
   2  cooled      +117.8     1.26        0.20           0.25
   3  cooled      +123.5     1.23        0.17           0.28
   4  cooled      +114.8     1.22        0.22           0.30
   5  cooled      +118.7     1.22        0.15           0.30
at once: 5 glasses, lowest +121.4, mean +134.7, standard deviation 8.8
cooled: 5 glasses, lowest +114.8, mean +120.1, standard deviation 4.4
```

The samples are small and were cooled in picoseconds, so a real amorphous film would lie lower, and the limit is an upper bound. The standard deviation is between melts, and leaves out the error of the potential. Only lattices were compared, with nothing calculated of the interface or of reactions at it. Matches in large cells often arise by chance. The glasses have more bonds between anions than the crystal, so they aren't quite the same compound in another arrangement.

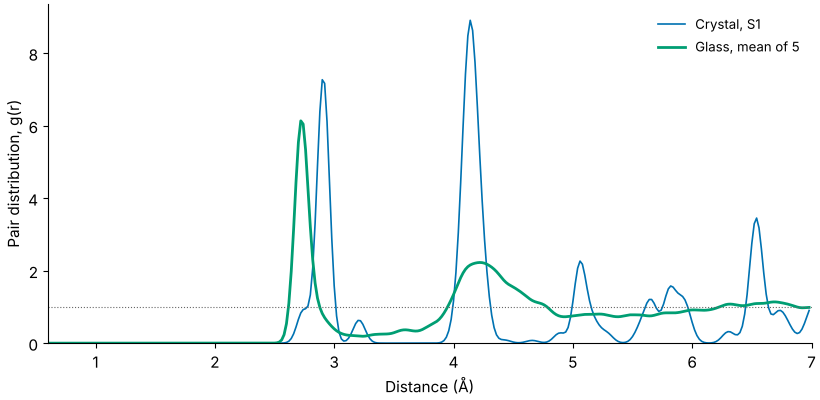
The pair distribution of all atoms in S1 and in the cooled glasses, broadened by 0.05 Å.

Each close polymorph's matches follow. Planes are indexed in the conventional cell on the first line, and a positive strain stretches the film.

```
S1: P-1, a b c 7.225 11.047 14.625, angles 70.9 80.4 70.9, from DFT
substrate  face        film plane  cells, film:substrate  area (Å²)  film's strains (%)
InP        (1 1 1)     (0 0 1)                       1:5       75.0  -0.21 -0.32
Pt         (1 1 1)     (0 1 0)                      1:16      106.9  +2.71 -0.07
substrates that match: 2 of 29
```

```
S7: P-1, a b c 7.225 11.041 14.628, angles 71.2 80.5 70.9, from DFT
substrate  face        film plane  cells, film:substrate  area (Å²)  film's strains (%)
InP        (1 1 1)     (0 0 1)                       1:5       75.0  -0.20 -0.29
Pt         (1 1 1)     (0 1 0)                      1:16      106.9  +2.60 -0.01
substrates that match: 2 of 29
```

```
S8: C2/m, a b c 7.224 20.879 14.027, angles 90.0 100.1 90.0, from DFT
substrate  face        film plane  cells, film:substrate  area (Å²)  film's strains (%)
InP        (1 1 1)     (0 0 1)                       1:5       75.0  -0.20 -0.32
MgO        (1 1 0)     (0 1 0)                       1:8       99.2  +0.40 -1.01
Pt         (1 1 1)     (0 1 0)                      1:15      100.2  +1.81 -1.30
substrates that match: 3 of 29
```

```
S5: P1, a b c 7.223 11.044 13.994, angles 96.5 94.9 109.1, from DFT
substrate  face        film plane  cells, film:substrate  area (Å²)  film's strains (%)
InP        (1 1 1)     (0 0 1)                       1:5       75.0  -0.18 -0.30
MgF2       (1 1 0)     (0 1 0)                       1:5       98.4  +0.46 -2.68
substrates that match: 2 of 29
```

```
S4: P1, a b c 7.222 11.045 14.408, angles 106.0 90.0 109.1, from DFT
substrate  face        film plane  cells, film:substrate  area (Å²)  film's strains (%)
InP        (1 1 1)     (0 0 1)                       1:5       75.0  -0.17 -0.31
substrates that match: 1 of 29
```

```
S3: P-1, a b c 7.224 11.042 14.337, angles 93.2 104.3 109.1, from DFT
substrate  face        film plane  cells, film:substrate  area (Å²)  film's strains (%)
InP        (1 1 1)     (0 0 1)                       1:5       75.0  -0.20 -0.28
TiO2       (1 1 0)     (0 1 -1)                      1:6      114.8  +0.35 -1.55
MgF2       (1 1 0)     (0 1 -1)                      1:6      118.1  +3.00 -1.25
substrates that match: 3 of 29
```

```
S2: P-1, a b c 7.222 11.041 14.383, angles 105.8 90.4 109.1, from DFT
substrate  face        film plane  cells, film:substrate  area (Å²)  film's strains (%)
InP        (1 1 1)     (0 0 1)                       1:5       75.0  -0.17 -0.27
substrates that match: 1 of 29
```

```
S9: P-1, a b c 7.224 11.042 14.594, angles 102.6 99.4 109.1, from DFT
substrate  face        film plane  cells, film:substrate  area (Å²)  film's strains (%)
InP        (1 1 1)     (0 0 1)                       1:5       75.0  -0.20 -0.29
Pt         (1 1 1)     (0 1 0)                      1:16      106.9  +2.57 +0.22
substrates that match: 2 of 29
```

```
S6: P-1, a b c 7.210 10.833 14.322, angles 111.8 90.1 90.1, from DFT
substrates that match: 0 of 29
```

Those substrates' conventional cells, in Å, as relaxed in r²SCAN+rVV10:
```
InP      F-43m     5.887 5.887 5.887
Pt       Fm-3m     3.929 3.929 3.929
MgO      Fm-3m     4.187 4.187 4.187
MgF2     P4_2/mnm  4.595 4.595 3.030
TiO2     P4_2/mnm  4.583 4.583 2.951
```
